# Compression and biaxial strain: Sc2SnI8, polymorph F1

The nominal charges in Sc2SnI8 are Sc +3, Sn +2 and I -1.

## Compression and biaxial strain of Sc2SnI8, polymorph F1

The elastic constants hold for small strains. These calculations go further, to see how the crystal stiffens under pressure, which of its bonds give way, and what it would cost to hold it to a substrate. They also follow its gap.

The values are for this polymorph's structure F1-1.

### The set-up

The settings and the unstrained structure are those of the elastic constants: VASP with plane waves up to 600 eV and r²SCAN+rVV10, in a cell of 22 atoms with a 3×3×2 k-mesh. There is no spin polarisation or spin–orbit coupling. Normal stresses first have the finite basis's offset taken off, which the strained cells put at 0.132 GPa, with tension positive, times the unstrained volume over the cell's own. The unstrained cell keeps a stress of -0.003 -0.003 -0.001 0.000 0.004 -0.001 GPa, with tension positive and in the order xx, yy, zz, yz, xz, xy. All pressures, stresses and energies here are counted from the unstrained cell's. A gap is the least over the k-mesh and the two k-points at which an earlier k-mesh had its band edges, so an edge that moved elsewhere, or to another k-point that was equivalent before the strain, would be missed. The k-points are in the calculated cell's reciprocal vectors. A relaxation starts from a guess in the open learned potential PET-OMat, as far as that stays near the start, and DFT takes it to forces under 10 meV/Å, or 20 after eight points. One that doesn't get there may end by repeating its best geometry. For each point the listings have VASP's last cycle, its energy in eV and its stress, and then the largest force. The stress is in kbar, in the order xx, yy, zz, xy, yz, zx, and is positive in compression, so a tenth of the mean of the first three is a pressure in GPa. The unstrained cell's last point was:

```
DAV:  14    -0.518405477466E+03   -0.14461E-08   -0.38124E-08  1264   0.392E-03
   1 F= -.51840548E+03 E0= -.51840548E+03  d E =-.189548E-35
  in kB      -1.29067    -1.28495    -1.30679     0.00632    -0.00146    -0.03597
```

The levels, in eV, are:

```
on the mesh  k = 0.0000 0.0000 0.5000  highest filled 2.5981  lowest empty 4.5349
on the mesh  k = 0.3333 0.0000 0.5000  highest filled 2.4622  lowest empty 4.5290
at an edge   k = 0.0000 0.0000 -0.5000  highest filled 2.5981  lowest empty 4.5354
at an edge   k = 0.5000 0.3333 0.0000  highest filled 2.2767  lowest empty 4.5139
```

The gap is 4.5139 − 2.5981 = 1.9158 eV.

### Under pressure

At each pressure the cell and the atoms relax to the least enthalpy, E + PV. The cell keeps its atoms and whatever symmetry it has, so a transition that needs a larger or less symmetric one would not show. Space groups are those found within 0.01 Å.

At a target of -0.30 GPa the points were:

```
point 1
DAV:  12    -0.518384920761E+03   -0.82182E-06   -0.37358E-06  2200   0.154E-02
   1 F= -.51838492E+03 E0= -.51838492E+03  d E =-.947892E-16
  in kB      -4.10380    -4.15942    -4.12500     0.01067    -0.02899    -0.03154
  largest force 5.2 meV/Å
point 2
DAV:   8    -0.518383908494E+03    0.52739E-06   -0.25886E-06  1920   0.169E-02
   1 F= -.51838391E+03 E0= -.51838391E+03  d E =-.212709E-41
  in kB      -4.31525    -4.29349    -4.32841     0.00207    -0.01134    -0.03883
  largest force 10.0 meV/Å
point 3
DAV:  21    -0.518332622444E+03   -0.60429E-06   -0.75984E-07  1560   0.112E-02
   1 F= -.51833262E+03 E0= -.51833262E+03  d E =-.111300E-35
  in kB      -6.24354    -5.29012    -6.16891    -0.24049     0.45851    -0.07809
  largest force 95.8 meV/Å
point 4
DAV:  14    -0.518382765388E+03    0.12402E-06   -0.28405E-06  2088   0.192E-02
   1 F= -.51838277E+03 E0= -.51838277E+03  d E =-.294762E-40
  in kB      -4.39131    -4.34624    -4.39412    -0.00360     0.01966    -0.03585
  largest force 9.8 meV/Å
```

The last point's cell, positions and forces are:

```
  volume of cell :      886.58
      direct lattice vectors                 reciprocal lattice vectors
     7.444028246  0.007442082  0.008265158     0.134428201 -0.068379698 -0.021588806
     3.690784955  7.249143196  0.020907052    -0.000118601  0.138058168 -0.017491565
     3.702862202  2.086933264 16.446728768    -0.000067405 -0.000141136  0.060835449

 POSITION                                       TOTAL-FORCE (eV/Angst)
 -----------------------------------------------------------------------------------
      5.55788      4.97258      7.26295        -0.000581      0.003159      0.000696
      5.52312      6.21300      3.27380        -0.005083      0.008327      0.000766
      9.27979      4.37094      9.21295         0.000581     -0.003159     -0.000696
      9.31456      3.13052     13.20210         0.005083     -0.008327     -0.000766
      9.25510      6.89077      1.25881        -0.001351      0.000063     -0.001524
      5.58258      2.45275     15.21709         0.001351     -0.000063      0.001524
      2.94340      1.27296      1.88388         0.001104     -0.004471     -0.000038
     10.60753      6.53728      7.83839        -0.000912      0.001174      0.001548
      4.37298      5.12423      0.83362         0.000372      0.001765      0.000323
      6.64751      7.18845      5.75217        -0.000545      0.001408      0.001335
      7.89516      4.64096      2.69849        -0.003366      0.001180      0.000833
      6.90614      0.56371      3.75710         0.000745     -0.001414      0.000023
     10.46469      4.21928     15.64228        -0.000372     -0.001765     -0.000323
      7.94917      3.36848      6.84840        -0.000001     -0.001407      0.001594
      6.88850      5.97503      9.62750         0.000001      0.001407     -0.001594
      6.94251      4.70255     13.77742         0.003366     -0.001180     -0.000833
      4.23014      2.80624      8.63751         0.000912     -0.001174     -0.001548
      7.93154      8.77981     12.71880        -0.000745      0.001414     -0.000023
      8.19017      2.15506     10.72374         0.000545     -0.001408     -0.001335
     10.38482      5.35838     11.70251        -0.001608      0.000224     -0.002812
      4.45286      3.98514      4.77339         0.001608     -0.000224      0.002812
     11.89427      8.07056     14.59202        -0.001104      0.004471      0.000038
 -----------------------------------------------------------------------------------
    total drift:                                0.000000      0.000000     -0.000000
```

The levels, in eV, are:

```
on the mesh  k = 0.0000 0.0000 0.5000  highest filled 2.3240  lowest empty 4.3125
on the mesh  k = 0.3333 0.0000 0.5000  highest filled 2.1942  lowest empty 4.3040
at an edge   k = 0.0000 0.0000 -0.5000  highest filled 2.3240  lowest empty 4.3130
at an edge   k = 0.5000 0.3333 0.0000  highest filled 2.0173  lowest empty 4.2874
```

The gap is 4.2874 − 2.3240 = 1.9634 eV.

At a target of 0.30 GPa the points were:

```
point 1
DAV:  13    -0.518388756922E+03   -0.23018E-06   -0.13605E-06  1744   0.165E-02
   1 F= -.51838876E+03 E0= -.51838876E+03  d E =-.227747E-16
  in kB       1.55255     1.63136     1.56366     0.03087     0.03727    -0.04814
  largest force 5.7 meV/Å
point 2
DAV:   9    -0.518388693494E+03    0.44814E-06   -0.13378E-06  1728   0.179E-02
   1 F= -.51838869E+03 E0= -.51838869E+03  d E =-.872848E-44
  in kB       1.70901     1.70959     1.69689    -0.00022     0.00089    -0.03603
  largest force 5.8 meV/Å
```

The last point's cell, positions and forces are:

```
  volume of cell :      845.76
      direct lattice vectors                 reciprocal lattice vectors
     7.352109188  0.003430739  0.005187332     0.136063594 -0.070013601 -0.022015699
     3.641505913  7.078509412 -0.005248596    -0.000053791  0.141287596 -0.017204714
     3.649554737  1.980875291 16.255823934    -0.000043436  0.000067960  0.061517885

 POSITION                                       TOTAL-FORCE (eV/Angst)
 -----------------------------------------------------------------------------------
      5.48143      4.83405      7.16423         0.000380     -0.000046     -0.000137
      5.43308      6.05717      3.22299         0.000979     -0.001478      0.000362
      9.16174      4.22877      9.09154        -0.000380      0.000046      0.000137
      9.21009      3.00564     13.03277        -0.000979      0.001478     -0.000362
      9.12396      6.73546      1.21022         0.002894     -0.005077      0.000023
      5.51921      2.32736     15.04554        -0.002894      0.005077     -0.000023
      2.87630      1.28600      1.85547        -0.000310      0.001304      0.000335
     10.44992      6.40011      7.71343        -0.000335     -0.000020     -0.000404
      4.30350      4.96807      0.77898        -0.000388      0.000259      0.000463
      6.58875      7.03907      5.67132         0.000328      0.000173      0.000845
      7.78792      4.47961      2.65563        -0.000168      0.000854     -0.000121
      6.78805      0.56653      3.75130        -0.000217      0.000769      0.000603
     10.33967      4.09475     15.47678         0.000388     -0.000259     -0.000463
      7.86125      3.23922      6.72015         0.000259      0.000513     -0.000940
      6.78192      5.82359      9.53561        -0.000259     -0.000513      0.000940
      6.85525      4.58320     13.60013         0.000168     -0.000854      0.000121
      4.19325      2.66270      8.54233         0.000335      0.000020      0.000404
      7.85512      8.49629     12.50446         0.000217     -0.000769     -0.000603
      8.05442      2.02375     10.58444        -0.000328     -0.000173     -0.000845
     10.29844      5.22200     11.55254         0.000480     -0.001168     -0.000585
      4.34473      3.84081      4.70323        -0.000480      0.001168      0.000585
     11.76687      7.77682     14.40029         0.000310     -0.001304     -0.000335
 -----------------------------------------------------------------------------------
    total drift:                                0.000000      0.000000      0.000000
```

The levels, in eV, are:

```
on the mesh  k = 0.0000 0.0000 0.5000  highest filled 2.8280  lowest empty 4.7191
on the mesh  k = 0.3333 0.0000 0.5000  highest filled 2.6884  lowest empty 4.7163
at an edge   k = 0.0000 0.0000 -0.5000  highest filled 2.8280  lowest empty 4.7205
at an edge   k = 0.5000 0.3333 0.0000  highest filled 2.4913  lowest empty 4.7017
```

The gap is 4.7017 − 2.8280 = 1.8737 eV.

At a target of 0.75 GPa the points were:

```
point 1
DAV:  12    -0.518316578618E+03   -0.88959E-06   -0.62764E-06  2680   0.173E-02
   1 F= -.51831658E+03 E0= -.51831658E+03  d E =-.140848E-19
  in kB       5.90752     6.15734     5.99243     0.04868     0.08537    -0.01642
  largest force 14.1 meV/Å
point 2
DAV:   7    -0.518318602831E+03    0.28469E-06   -0.93193E-06  2448   0.222E-02
   1 F= -.51831860E+03 E0= -.51831860E+03  d E =-.598156E-11
  in kB       6.15126     6.13696     6.12864     0.00540    -0.00353    -0.03733
  largest force 3.4 meV/Å
```

The last point's cell, positions and forces are:

```
  volume of cell :      824.13
      direct lattice vectors                 reciprocal lattice vectors
     7.294475378 -0.000099647  0.002700859     0.137097306 -0.070786849 -0.022206291
     3.609605983  6.995838592 -0.015586221     0.000008295  0.142899672 -0.017131683
     3.614603911  1.935485796 16.146123892    -0.000022925  0.000149785  0.061921546

 POSITION                                       TOTAL-FORCE (eV/Angst)
 -----------------------------------------------------------------------------------
      5.43269      4.76761      7.10944        -0.000387     -0.001714     -0.000408
      5.37934      5.98010      3.19701         0.000995     -0.003277      0.000357
      9.08599      4.16361      9.02380         0.000387      0.001714      0.000408
      9.13935      2.95112     12.93623        -0.000995      0.003277     -0.000357
      9.04366      6.65980      1.18687        -0.000193     -0.000043      0.000388
      5.47503      2.27143     14.94637         0.000193      0.000043     -0.000388
      2.83906      1.29060      1.83970         0.000016      0.002264      0.000789
     10.35195      6.33518      7.64251         0.000157     -0.001048     -0.000051
      4.26235      4.89160      0.75190        -0.000297     -0.001161     -0.000559
      6.55067      6.96533      5.62799         0.000898     -0.000437      0.000455
      7.72376      4.40076      2.63603         0.000415     -0.000154     -0.001069
      6.71816      0.56609      3.74522         0.000138      0.001136      0.000497
     10.25634      4.03963     15.38134         0.000297      0.001161      0.000559
      7.80438      3.17878      6.64950         0.000543      0.001054     -0.000881
      6.71431      5.75244      9.48374        -0.000543     -0.001054      0.000881
      6.79493      4.53046     13.49721        -0.000415      0.000154      0.001069
      4.16673      2.59604      8.49073        -0.000157      0.001048      0.000051
      7.80053      8.36513     12.38802        -0.000138     -0.001136     -0.000497
      7.96802      1.96590     10.50525        -0.000898      0.000437     -0.000455
     10.24016      5.15892     11.46801         0.000162     -0.001011      0.000359
      4.27853      3.77231      4.66523        -0.000162      0.001011     -0.000359
     11.67962      7.64063     14.29354        -0.000016     -0.002264     -0.000789
 -----------------------------------------------------------------------------------
    total drift:                               -0.000000     -0.000000     -0.000000
```

The levels, in eV, are:

```
on the mesh  k = 0.0000 0.0000 0.5000  highest filled 3.1217  lowest empty 4.9520
at an edge   k = 0.0000 0.0000 -0.5000  highest filled 3.1216  lowest empty 4.9530
at an edge   k = 0.5000 0.3333 0.0000  highest filled 2.7653  lowest empty 4.9399
```

The gap is 4.9399 − 3.1217 = 1.8182 eV.

At a target of 1.50 GPa the points were:

```
point 1
DAV:  11    -0.518103501607E+03    0.13243E-06   -0.14110E-06  1728   0.134E-02
   1 F= -.51810350E+03 E0= -.51810350E+03  d E =-.774625E-47
  in kB      13.40091    13.97163    13.58228     0.15136     0.09085    -0.00789
  largest force 30.3 meV/Å
point 2
DAV:   9    -0.518123099268E+03    0.24780E-06   -0.67728E-07  1720   0.166E-02
   1 F= -.51812310E+03 E0= -.51812310E+03  d E =-.810741E-11
  in kB      13.61000    13.63184    13.60625     0.00255    -0.00079    -0.03259
  largest force 4.5 meV/Å
```

The last point's cell, positions and forces are:

```
  volume of cell :      795.91
      direct lattice vectors                 reciprocal lattice vectors
     7.212845217 -0.003490727 -0.002025396     0.138600515 -0.071772807 -0.022416647
     3.565918300  6.894543195 -0.026882070     0.000065345  0.144941775 -0.017098951
     3.562791556  1.885091121 15.992867441     0.000017663  0.000234540  0.062496294

 POSITION                                       TOTAL-FORCE (eV/Angst)
 -----------------------------------------------------------------------------------
      5.36320      4.68815      7.03435         0.000754      0.004376     -0.000407
      5.30543      5.88732      3.16275        -0.001869     -0.001007      0.000988
      8.97835      4.08799      8.92961        -0.000754     -0.004376      0.000407
      9.03613      2.88882     12.80121         0.001869      0.001007     -0.000988
      8.93156      6.56879      1.15536         0.000430     -0.000107     -0.000126
      5.41000      2.20735     14.80860        -0.000430      0.000107      0.000126
      2.78898      1.29659      1.81920         0.000697      0.004147      0.000666
     10.21401      6.25915      7.54484        -0.000303     -0.002161      0.000333
      4.20679      4.79890      0.71726        -0.000563     -0.002357     -0.001012
      6.49447      6.87609      5.57056         0.002051     -0.000827     -0.001528
      7.63479      4.30671      2.60996         0.000868     -0.001071      0.001153
      6.62018      0.56880      3.73060        -0.001148      0.000103      0.002354
     10.13476      3.97724     15.24670         0.000563      0.002357      0.001012
      7.72340      3.10901      6.55255        -0.000527      0.001840      0.000657
      6.61815      5.66713      9.41141         0.000527     -0.001840     -0.000657
      6.70677      4.46944     13.35400        -0.000868      0.001071     -0.001153
      4.12755      2.51700      8.41912         0.000303      0.002161     -0.000333
      7.72137      8.20735     12.23336         0.001148     -0.000103     -0.002354
      7.84709      1.90005     10.39340        -0.002051      0.000827      0.001528
     10.15382      5.08429     11.35146         0.000018     -0.000541     -0.002169
      4.18774      3.69186      4.61250        -0.000018      0.000541      0.002169
     11.55258      7.47956     14.14476        -0.000697     -0.004147     -0.000666
 -----------------------------------------------------------------------------------
    total drift:                                0.000000      0.000000      0.000000
```

The levels, in eV, are:

```
on the mesh  k = 0.0000 0.0000 0.5000  highest filled 3.5337  lowest empty 5.2761
at an edge   k = 0.0000 0.0000 -0.5000  highest filled 3.5337  lowest empty 5.2761
at an edge   k = 0.5000 0.3333 0.0000  highest filled 3.1522  lowest empty 5.2692
```

The gap is 5.2692 − 3.5337 = 1.7355 eV.

At a target of 2.00 GPa the points were:

```
point 1
DAV:  13    -0.517915241825E+03    0.38398E-06   -0.10784E-06  1744   0.201E-02
   1 F= -.51791524E+03 E0= -.51791524E+03  d E =-.283433E-40
  in kB      18.75522    19.27573    18.68076     0.16438     0.06934    -0.04717
  largest force 42.5 meV/Å
point 2
DAV:   9    -0.517959078175E+03   -0.86618E-06   -0.10686E-06  1824   0.188E-02
   1 F= -.51795908E+03 E0= -.51795908E+03  d E =-.143534E-37
  in kB      18.50777    18.52467    18.48001    -0.00569     0.00597    -0.02722
  largest force 6.0 meV/Å
```

The last point's cell, positions and forces are:

```
  volume of cell :      780.79
      direct lattice vectors                 reciprocal lattice vectors
     7.164859066 -0.005798562 -0.005329655     0.139494864 -0.072266345 -0.022500175
     3.539931929  6.842879487 -0.031447105     0.000105426  0.146004089 -0.017121202
     3.531050218  1.862925262 15.908168333     0.000046943  0.000264408  0.062819405

 POSITION                                       TOTAL-FORCE (eV/Angst)
 -----------------------------------------------------------------------------------
      5.32167      4.64973      6.99306         0.000419      0.003440      0.000070
      5.26190      5.84155      3.14427        -0.002374     -0.002138      0.004219
      8.91417      4.05027      8.87833        -0.000419     -0.003440     -0.000070
      8.97394      2.85846     12.72712         0.002374      0.002138     -0.004219
      8.86537      6.52090      1.13910        -0.000121      0.000660     -0.000383
      5.37047      2.17911     14.73229         0.000121     -0.000660      0.000383
      2.76145      1.30018      1.80857        -0.000794      0.005902      0.000529
     10.13240      6.22104      7.49244         0.001342     -0.000741     -0.001610
      4.17459      4.75200      0.69932        -0.000320     -0.003618     -0.001974
      6.46005      6.83156      5.53959         0.000297      0.000004     -0.002820
      7.58188      4.25945      2.59883         0.002996     -0.003273     -0.001149
      6.56212      0.56984      3.72106        -0.000041      0.001122      0.001946
     10.06126      3.94801     15.17207         0.000320      0.003618      0.001974
      7.67404      3.07451      6.50112        -0.000421      0.000215     -0.001889
      6.56181      5.62550      9.37027         0.000421     -0.000215      0.001889
      6.65396      4.44056     13.27256        -0.002996      0.003273      0.001149
      4.10344      2.47897      8.37895        -0.001342      0.000741      0.001610
      7.67372      8.13017     12.15033         0.000041     -0.001122     -0.001946
      7.77579      1.86845     10.33180        -0.000297     -0.000004      0.002820
     10.10006      5.04660     11.28687         0.001027      0.001072     -0.000527
      4.13578      3.65341      4.58453        -0.001027     -0.001072      0.000527
     11.47439      7.39983     14.06282         0.000794     -0.005902     -0.000529
 -----------------------------------------------------------------------------------
    total drift:                                0.000000      0.000000      0.000000
```

The levels, in eV, are:

```
on the mesh  k = 0.0000 0.0000 0.5000  highest filled 3.7677  lowest empty 5.4614
at an edge   k = 0.0000 0.0000 -0.5000  highest filled 3.7678  lowest empty 5.4619
at an edge   k = 0.5000 0.3333 0.0000  highest filled 3.3716  lowest empty 5.4585
```

The gap is 5.4585 − 3.7678 = 1.6907 eV.

Together, the points are:

| pressure (GPa) | volume (Å³/atom) | energy (meV/atom) | a, b, c (Å) | space group | gap (eV) | Sc–I (Å) | Sn–I (Å) |
| --- | --- | --- | --- | --- | --- | --- | --- |
| -0.312 | 40.299 | 1.03 | 7.4440, 8.1346, 16.9871 | P-1 | 1.963 | 2.8994 | 3.1893 |
| 0.000 | 39.262 | 0.00 | 7.3949, 8.0364, 16.8732 | P-1 | 1.916 | 2.8937 | 3.1761 |
| 0.303 | 38.444 | 0.76 | 7.3521, 7.9603, 16.7778 | P-1 | 1.874 | 2.8886 | 3.1650 |
| 0.750 | 37.460 | 3.95 | 7.2945, 7.8722, 16.6586 | P-1 | 1.818 | 2.8814 | 3.1504 |
| 1.502 | 36.178 | 12.84 | 7.2128, 7.7622, 16.4930 | P-1 | 1.736 | 2.8706 | 3.1293 |
| 1.994 | 35.490 | 20.29 | 7.1649, 7.7044, 16.4015 | P-1 | 1.691 | 2.8639 | 3.1174 |

By 1.99 GPa the crystal's lengths have changed by -3.31% on average, and its mean bond lengths by -1.03% for Sc–I and -1.85% for Sn–I. The columns of bonds follow the same pairs of atoms at every pressure, those that at rest are within 1.2 times an atom's nearest distance and under 1 Å longer than the sum of the covalent radii, or else under 1.1 times that sum, counting only a cation's distances to anions. No kind of bond shortens nearly as much as the cell, so the volume is lost largely by bending or from the spaces between the polyhedra.

The Birch–Murnaghan equation of third order is P = (3K/2)(x⁷ − x⁵)[1 + (3/4)(K′ − 4)(x² − 1)], with x = (V₀/V)^(1/3). With V₀ held at 39.262 Å³/atom, a fit to 6 points gives K = 13.25 ± 0.04 GPa and K′ = 8.17 ± 0.08, where the error bars are the standard errors of the fit. It returns the pressures -0.310 0.000 0.304 0.752 1.500 1.994 GPa, and misses none by more than 0.002. The same equation fitted to the energies, with V₀ free, gives V₀ = 39.267 Å³/atom, K = 13.2 GPa and K′ = 8.13. A single crystal under pressure has the same stress everywhere, so K should equal Reuss's bound from the elastic tensor, which is 13.2 GPa.

The parabola through the three points nearest to zero pressure gives the gap a slope of -145.8 ± 2.2 meV/GPa. Against the logarithm of the volume the slope, which is the gap's deformation potential, is +1.92 ± 0.01 eV. The error bar is the largest change as further points join the fit.

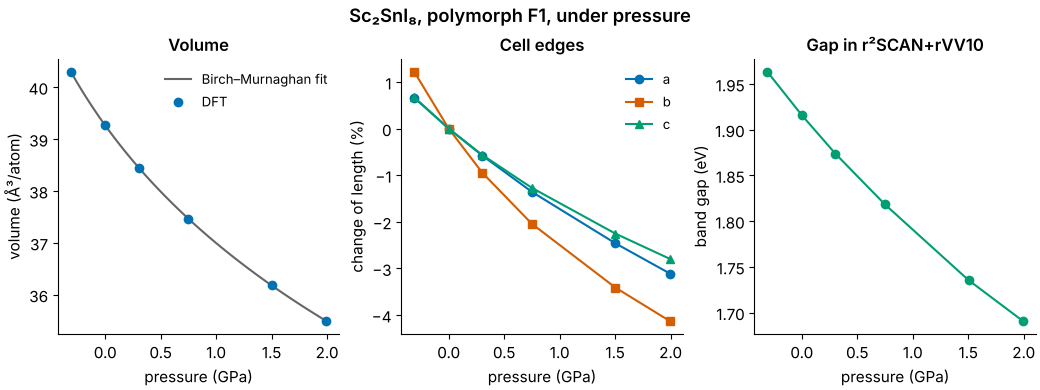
The volume of polymorph F1 against pressure (left), and the change in its cell's edges (middle) and its gap in DFT (right). That is the conventional P-1 cell of these runs, whose a, b and c at rest are 7.39, 8.04 and 16.87 Å. At 1.99 GPa the volume is 9.6% smaller than at rest.

### As a strained film

The (0 0 1) planes are the lattice's most widely spaced, with the normal (0.00, 0.00, 1.00), and are the one orientation tried for a film. That plane is stretched or squeezed equally in all directions, as a substrate would hold it, with a positive misfit for a stretch, while the atoms, the thickness and the tilt of the cell's third axis relax. The cell is bulk crystal, with no surface or interface.

At a misfit of -3.0% the points were:

```
point 1
DAV:  13    -0.518254341793E+03    0.43329E-06   -0.85465E-07  1736   0.139E-02
   1 F= -.51825434E+03 E0= -.51825434E+03  d E =-.240635E-16
  in kB       9.38011     6.94506    -2.22326    -0.56778    -0.07114    -0.10212
  largest force 31.7 meV/Å
point 2
DAV:   9    -0.518255683714E+03   -0.45030E-06   -0.23193E-06  1920   0.168E-02
   1 F= -.51825568E+03 E0= -.51825568E+03  d E =-.334834E-11
  in kB       9.95318     7.42894    -1.31593    -0.82386     0.01648    -0.02392
  largest force 6.8 meV/Å
```

The last point's cell, positions and forces are:

```
  volume of cell :      827.12
      direct lattice vectors                 reciprocal lattice vectors
     7.173073560  0.006530996 -0.039933644     0.139362118 -0.071417779 -0.020326314
     3.555734289  6.937022005  0.005311207    -0.000228650  0.144284655 -0.017473921
     3.457970302  2.018054763 16.618117782     0.000334963 -0.000217732  0.060132027

 POSITION                                       TOTAL-FORCE (eV/Angst)
 -----------------------------------------------------------------------------------
      5.29469      4.77988      7.30033         0.001047      0.005913      0.001150
      5.26974      5.95324      3.31872         0.001024      0.005618      0.003662
      8.89209      4.18173      9.28316        -0.001047     -0.005913     -0.001150
      8.91704      3.00837     13.26477        -0.001024     -0.005618     -0.003662
      8.87321      6.62607      1.21010         0.000197     -0.000356      0.003561
      5.31357      2.33554     15.37339        -0.000197      0.000356     -0.003561
      2.74268      1.30407      1.89303        -0.000446      0.002301     -0.001756
     10.11881      6.34943      7.84344        -0.000333      0.000652      0.000066
      4.20102      4.84720      0.84537        -0.001022     -0.001259      0.000312
      6.41619      6.94592      5.76935         0.001808      0.002221     -0.000981
      7.60764      4.38594      2.74081        -0.000122      0.000297      0.000457
      6.53920      0.60957      3.77067        -0.000815     -0.000091     -0.001115
      9.98575      4.11441     15.73812         0.001022      0.001259     -0.000312
      7.64733      3.17765      6.88264        -0.000328      0.000124      0.000210
      6.53945      5.78396      9.70085         0.000328     -0.000124     -0.000210
      6.57914      4.57567     13.84268         0.000122     -0.000297     -0.000457
      4.06797      2.61218      8.74006         0.000333     -0.000652     -0.000066
      7.64757      8.35204     12.81283         0.000815      0.000091      0.001115
      7.77059      2.01568     10.81415        -0.001808     -0.002221      0.000981
     10.03184      5.18147     11.74035         0.000002      0.000496     -0.002014
      4.15494      3.78014      4.84314        -0.000002     -0.000496      0.002014
     11.44410      7.65754     14.69047         0.000446     -0.002301      0.001756
 -----------------------------------------------------------------------------------
    total drift:                                0.000000      0.000000      0.000000
```

The levels, in eV, are:

```
on the mesh  k = 0.0000 0.0000 0.5000  highest filled 3.0441  lowest empty 4.9341
at an edge   k = 0.0000 0.0000 -0.5000  highest filled 3.0442  lowest empty 4.9345
at an edge   k = 0.5000 0.3333 0.0000  highest filled 2.7012  lowest empty 4.9151
```

The gap is 4.9151 − 3.0442 = 1.8709 eV.

At a misfit of -1.5% the points were:

```
point 1
DAV:  13    -0.518370169319E+03    0.65791E-06   -0.94203E-07  1736   0.199E-02
   1 F= -.51837017E+03 E0= -.51837017E+03  d E =-.642003E-16
  in kB       3.59885     2.22323    -1.74073    -0.22441    -0.08518    -0.07149
  largest force 15.9 meV/Å
point 2
DAV:  10    -0.518370734435E+03   -0.14389E-06   -0.15484E-06  1816   0.235E-02
   1 F= -.51837073E+03 E0= -.51837073E+03  d E =-.104527E-11
  in kB       3.93105     2.45006    -1.29712    -0.39858    -0.00773    -0.03066
  largest force 3.7 meV/Å
```

The last point's cell, positions and forces are:

```
  volume of cell :      845.13
      direct lattice vectors                 reciprocal lattice vectors
     7.283954889  0.006561349 -0.015082247     0.137307739 -0.070353638 -0.021100087
     3.610727576  7.044311644  0.008904659    -0.000164102  0.142064685 -0.017449591
     3.570844237  2.027818539 16.475767889     0.000125783 -0.000141185  0.060685314

 POSITION                                       TOTAL-FORCE (eV/Angst)
 -----------------------------------------------------------------------------------
      5.40841      4.84016      7.25457        -0.000476      0.002751      0.001501
      5.37258      6.04065      3.28374        -0.000736      0.001305      0.003406
      9.05712      4.23853      9.21502         0.000476     -0.002751     -0.001501
      9.09295      3.03804     13.18585         0.000736     -0.001305     -0.003406
      9.02917      6.71577      1.22567         0.000250     -0.000481     -0.000048
      5.43635      2.36292     15.24392        -0.000250      0.000481      0.000048
      2.82376      1.29584      1.87867         0.000432      0.000748     -0.001124
     10.32342      6.40882      7.80781        -0.000774      0.001259     -0.000097
      4.26716      4.94103      0.82782         0.000227     -0.000832      0.000395
      6.51940      7.02863      5.73825         0.001024      0.000775      0.000226
      7.72254      4.46697      2.70974        -0.000341      0.000584      0.000506
      6.69046      0.59000      3.76414        -0.001193      0.000237     -0.001131
     10.19837      4.13766     15.64177        -0.000227      0.000832     -0.000395
      7.77731      3.23820      6.83112        -0.000179     -0.001123     -0.000249
      6.68821      5.84049      9.63847         0.000179      0.001123      0.000249
      6.74299      4.61172     13.75985         0.000341     -0.000584     -0.000506
      4.14210      2.66987      8.66178         0.000774     -0.001259      0.000097
      7.77507      8.48870     12.70545         0.001193     -0.000237      0.001131
      7.94612      2.05006     10.73134        -0.001024     -0.000775     -0.000226
     10.19023      5.23639     11.67886         0.000232     -0.000369     -0.000335
      4.27529      3.84230      4.79073        -0.000232      0.000369      0.000335
     11.64176      7.78285     14.59092        -0.000432     -0.000748      0.001124
 -----------------------------------------------------------------------------------
    total drift:                                0.000000      0.000000      0.000000
```

The levels, in eV, are:

```
on the mesh  k = 0.0000 0.0000 0.5000  highest filled 2.8209  lowest empty 4.7317
at an edge   k = 0.0000 0.0000 -0.5000  highest filled 2.8208  lowest empty 4.7318
at an edge   k = 0.5000 0.3333 0.0000  highest filled 2.4869  lowest empty 4.7126
```

The gap is 4.7126 − 2.8209 = 1.8917 eV.

At a misfit of +1.5% the points were:

```
point 1
DAV:  13    -0.518375252252E+03    0.48039E-06   -0.98218E-07  1744   0.186E-02
   1 F= -.51837525E+03 E0= -.51837525E+03  d E =-.105853E-17
  in kB      -5.53460    -3.76819    -0.89451     0.29214     0.03024    -0.00696
  largest force 9.5 meV/Å
point 2
DAV:  10    -0.518375631692E+03    0.47037E-07   -0.11515E-06  1744   0.202E-02
   1 F= -.51837563E+03 E0= -.51837563E+03  d E =-.123734E-40
  in kB      -5.68318    -3.93099    -1.29099     0.31474    -0.00128    -0.03854
  largest force 5.2 meV/Å
```

The last point's cell, positions and forces are:

```
  volume of cell :      882.44
      direct lattice vectors                 reciprocal lattice vectors
     7.505778435  0.006735138  0.023432033     0.133362222 -0.068370488 -0.022482122
     3.720704531  7.258860139 -0.004020467    -0.000070204  0.137789180 -0.017117374
     3.766374169  2.015845954 16.211443518    -0.000192779  0.000132995  0.061713072

 POSITION                                       TOTAL-FORCE (eV/Angst)
 -----------------------------------------------------------------------------------
      5.61996      4.94689      7.15943        -0.001031      0.003908      0.003272
      5.57066      6.21440      3.20197        -0.003356      0.002894      0.002547
      9.37289      4.33455      9.07142         0.001031     -0.003908     -0.003272
      9.42219      3.06704     13.02889         0.003356     -0.002894     -0.002547
      9.33586      6.89329      1.22848        -0.000203     -0.000166      0.000819
      5.65699      2.38815     15.00238         0.000203      0.000166     -0.000819
      2.98094      1.26810      1.85863         0.001956     -0.001372      0.000408
     10.71618      6.50579      7.72880        -0.000135      0.000609     -0.000156
      4.40041      5.13578      0.77026        -0.000151      0.001227      0.000295
      6.70310      7.18048      5.67515         0.000587     -0.000129      0.000886
      7.94516      4.63977      2.63276         0.000480      0.000634      0.000364
      6.98680      0.54802      3.74203        -0.000495     -0.000823      0.000903
     10.59245      4.14566     15.46059         0.000151     -0.001227     -0.000295
      8.02180      3.35288      6.71647        -0.000171     -0.000072     -0.000629
      6.97105      5.92856      9.51439         0.000171      0.000072      0.000629
      7.04770      4.64168     13.59810        -0.000480     -0.000634     -0.000364
      4.27667      2.77565      8.50206         0.000135     -0.000609      0.000156
      8.00605      8.73342     12.48883         0.000495      0.000823     -0.000903
      8.28976      2.10096     10.55570        -0.000587      0.000129     -0.000886
     10.48315      5.31291     11.55769         0.000250     -0.000104      0.000020
      4.50970      3.96854      4.67317        -0.000250      0.000104     -0.000020
     12.01191      8.01334     14.37222        -0.001956      0.001372     -0.000408
 -----------------------------------------------------------------------------------
    total drift:                               -0.000000     -0.000000      0.000000
```

The levels, in eV, are:

```
on the mesh  k = 0.0000 0.0000 0.5000  highest filled 2.3825  lowest empty 4.3493
on the mesh  k = 0.3333 0.0000 0.5000  highest filled 2.2545  lowest empty 4.3375
at an edge   k = 0.0000 0.0000 -0.5000  highest filled 2.3826  lowest empty 4.3495
at an edge   k = 0.5000 0.3333 0.0000  highest filled 2.0785  lowest empty 4.3270
```

The gap is 4.3270 − 2.3826 = 1.9444 eV.

At a misfit of +3.0% the points were:

```
point 1
DAV:  13    -0.518293180748E+03    0.87873E-06   -0.93181E-07  1760   0.180E-02
   1 F= -.51829318E+03 E0= -.51829318E+03  d E =-.100660E-24
  in kB      -9.12903    -5.22260    -0.47258     0.60375     0.07603     0.01545
  largest force 17.7 meV/Å
point 2
DAV:   9    -0.518294701841E+03    0.19229E-07   -0.25069E-06  1880   0.159E-02
   1 F= -.51829470E+03 E0= -.51829470E+03  d E =-.867475E-20
  in kB      -9.42729    -5.63899    -1.28133     0.62634    -0.02597    -0.05925
  largest force 4.2 meV/Å
```

The last point's cell, positions and forces are:

```
  volume of cell :      901.17
      direct lattice vectors                 reciprocal lattice vectors
     7.616693855  0.006892364  0.036566928     0.131462554 -0.067453646 -0.023111306
     3.775698727  7.366030188 -0.021746906    -0.000042098  0.135730273 -0.016814426
     3.848973676  1.992877556 16.077371606    -0.000299060  0.000337013  0.062229043

 POSITION                                       TOTAL-FORCE (eV/Angst)
 -----------------------------------------------------------------------------------
      5.71747      4.99341      7.10420        -0.000338      0.002191      0.002180
      5.66461      6.30053      3.15259        -0.003422      0.001945      0.001340
      9.52390      4.37239      8.98799         0.000338     -0.002191     -0.002180
      9.57676      3.06527     12.93960         0.003422     -0.001945     -0.001340
      9.48432      6.98439      1.21847         0.000622      0.001013     -0.000245
      5.75704      2.38141     14.87372        -0.000622     -0.001013      0.000245
      3.05207      1.24994      1.85160         0.002793     -0.002001      0.000489
     10.90382      6.54362      7.67934         0.000284      0.000058     -0.000857
      4.46409      5.23893      0.72879         0.000367      0.001205     -0.000686
      6.78245      7.25133      5.63963         0.000745     -0.000664      0.000911
      8.05171      4.73133      2.58504         0.000311     -0.000235      0.000017
      7.12949      0.52350      3.73074         0.000517     -0.000727      0.000517
     10.77728      4.12687     15.36341        -0.000367     -0.001205      0.000686
      8.13689      3.40860      6.64508        -0.000670      0.000374     -0.001183
      7.10448      5.95720      9.44711         0.000670     -0.000374      0.001183
      7.18965      4.63447     13.50715        -0.000311      0.000235     -0.000017
      4.33754      2.82218      8.41285        -0.000284     -0.000058      0.000857
      8.11187      8.84230     12.36145        -0.000517      0.000727     -0.000517
      8.45891      2.11447     10.45256        -0.000745      0.000664     -0.000911
     10.61868      5.33520     11.48860         0.000257     -0.000354      0.000525
      4.62269      4.03060      4.60359        -0.000257      0.000354     -0.000525
     12.18929      8.11586     14.24059        -0.002793      0.002001     -0.000489
 -----------------------------------------------------------------------------------
    total drift:                               -0.000000      0.000000      0.000000
```

The levels, in eV, are:

```
on the mesh  k = 0.0000 0.0000 0.5000  highest filled 2.1756  lowest empty 4.1724
on the mesh  k = 0.3333 0.0000 0.0000  highest filled 2.0126  lowest empty 4.1547
at an edge   k = 0.0000 0.0000 -0.5000  highest filled 2.1756  lowest empty 4.1726
at an edge   k = 0.5000 0.3333 0.0000  highest filled 1.8924  lowest empty 4.1503
```

The gap is 4.1503 − 2.1756 = 1.9747 eV.

The stress that the unstrained cell keeps does work on any strain, which would favour one sign. So the strain energy is the energy less V₀ σ₀:ε, where ε is the whole strain of the relaxed cell. Together, the points are:

| misfit (%) | energy (meV/atom) | strain energy (meV/atom) | from the elastic tensor (meV/atom) | mean tension in the plane (GPa) | strain along the normal (%) | space group | gap (eV) |
| --- | --- | --- | --- | --- | --- | --- | --- |
| -3.0 | 6.81 | 6.78 | 5.86 | -1.004 | 1.77 | P-1 | 1.871 |
| -1.5 | 1.58 | 1.56 | 1.47 | -0.451 | 0.85 | P-1 | 1.892 |
| 0.0 | 0.00 | 0.00 | 0.00 | 0.000 | 0.00 | P-1 | 1.916 |
| 1.5 | 1.36 | 1.37 | 1.47 | 0.355 | -0.83 | P-1 | 1.944 |
| 3.0 | 5.04 | 5.07 | 5.86 | 0.630 | -1.66 | P-1 | 1.975 |

The elastic tensor gives this plane a biaxial modulus M of 26.6 GPa, an energy of M e² per volume, and a strain along the normal of -0.57 e. The strain energies depart from that as the response stops being linear.

A strain can split a band edge or change which band it is, so the gap's slope is given for each side, from the unstrained point and the nearest other. For each 1% by which the misfit rises it is +16 ± 1 meV when squeezed and +19 ± 1 meV when stretched. The error bar is the change when the further point is used instead.

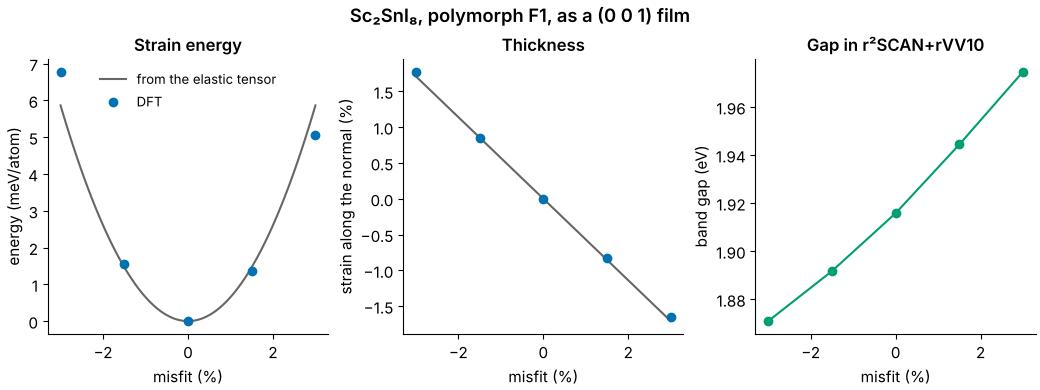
The strain energy of polymorph F1 when its (0 0 1) plane is stretched or squeezed equally in all directions (left), and its strain along the normal (middle) and its gap in DFT (right). The grey lines are what the elastic tensor predicts.

### How far to trust it

The error bars are those of the fits, and leave out the functional's error and the effect of temperature. These runs follow this polymorph alone, in its own cell and symmetry, so they would miss most transitions. These gaps are those of r²SCAN+rVV10, which are usually too small, so their changes mean more than their sizes.
